# Local structure and the atoms' vibrations: Tl4Bi3Sb13, polymorph F2

Tl4Bi3Sb13 is treated as an alloy, with no charges.

The phonons here are calculated in the learned interatomic potential that was used for the structure search.

Total scattering and X-ray absorption fine structure see distances between atoms, blurred by vibration. Neighbours tend to move together, so the blur is less than their separate motions would give. For two atoms joined by the unit vector d, the mean square relative displacement is σ² = d·U₁·d + d·U₂·d − 2⟨(d·u₁)(d·u₂)⟩, where U is an atom's own mean square displacement and the last term is summed over all the phonons with their phases.

Polymorph F2 is an ensemble of orderings. This covers ordering F2-184 (Cm, 60 atoms) and ordering F2-48 (Cm, 60 atoms), which stand for 58% and 41% of its weight at 300 K, each for itself and for any uncalculated orderings that are assigned to it.

## Ordering F2-184

The phonons are the learned potential's, from a supercell of 1200 atoms and a mesh of 18×8×2 wave vectors. Distances are those of its static structure, with no thermal expansion.

### Near contacts

Each row is a set of contacts that symmetry makes equal, in the first shell of its two elements. Two elements are listed if their shortest distance is within 1.25 times the larger of their nearest-neighbour distances. A shell ends at the widest gap in their distances that begins within 1.35 times the shortest. σ² is in Å². The last column is the share of the two atoms' separate motion at 300 K that their moving together removes.

| Pair | Length (Å) | In the primitive cell | σ² at 20 K | σ² at 100 K | σ² at 200 K | σ² at 300 K | σ² at 450 K | σ² at 600 K | Correlation |
| --- | --- | --- | --- | --- | --- | --- | --- | --- | --- |
| Sb–Sb | 2.899 | 2 | 0.0020 | 0.0026 | 0.0043 | 0.0062 | 0.0091 | 0.0121 | 79% |
| Sb–Sb | 2.903 | 1 | 0.0020 | 0.0027 | 0.0045 | 0.0065 | 0.0096 | 0.0128 | 77% |
| Sb–Sb | 2.905 | 1 | 0.0020 | 0.0026 | 0.0044 | 0.0063 | 0.0093 | 0.0123 | 74% |
| Sb–Sb | 2.907 | 1 | 0.0020 | 0.0027 | 0.0044 | 0.0063 | 0.0093 | 0.0123 | 74% |
| Sb–Sb | 2.908 | 1 | 0.0020 | 0.0026 | 0.0043 | 0.0063 | 0.0092 | 0.0122 | 74% |
| Sb–Sb | 2.910 | 1 | 0.0020 | 0.0026 | 0.0044 | 0.0063 | 0.0093 | 0.0123 | 74% |
| Sb–Sb | 2.910 | 2 | 0.0020 | 0.0026 | 0.0044 | 0.0063 | 0.0092 | 0.0122 | 73% |
| Sb–Sb | 2.910 | 2 | 0.0020 | 0.0027 | 0.0044 | 0.0063 | 0.0093 | 0.0123 | 73% |
| Sb–Sb | 2.911 | 2 | 0.0020 | 0.0027 | 0.0045 | 0.0065 | 0.0095 | 0.0126 | 74% |
| Sb–Sb | 2.911 | 2 | 0.0020 | 0.0026 | 0.0044 | 0.0063 | 0.0093 | 0.0123 | 73% |
| Sb–Sb | 2.911 | 2 | 0.0020 | 0.0028 | 0.0047 | 0.0067 | 0.0099 | 0.0131 | 80% |
| Sb–Sb | 2.912 | 1 | 0.0020 | 0.0027 | 0.0045 | 0.0065 | 0.0096 | 0.0127 | 74% |
| Sb–Sb | 2.913 | 2 | 0.0020 | 0.0027 | 0.0044 | 0.0063 | 0.0093 | 0.0123 | 73% |
| Sb–Sb | 2.914 | 2 | 0.0020 | 0.0027 | 0.0044 | 0.0064 | 0.0094 | 0.0124 | 73% |
| Sb–Sb | 2.914 | 1 | 0.0020 | 0.0027 | 0.0045 | 0.0064 | 0.0095 | 0.0126 | 72% |
| Sb–Sb | 2.918 | 2 | 0.0020 | 0.0027 | 0.0045 | 0.0065 | 0.0095 | 0.0126 | 74% |
| Sb–Sb | 2.919 | 2 | 0.0020 | 0.0027 | 0.0045 | 0.0066 | 0.0096 | 0.0128 | 73% |
| Sb–Sb | 2.920 | 2 | 0.0020 | 0.0027 | 0.0045 | 0.0064 | 0.0094 | 0.0125 | 72% |
| Sb–Sb | 2.921 | 2 | 0.0021 | 0.0028 | 0.0047 | 0.0068 | 0.0100 | 0.0133 | 77% |
| Sb–Sb | 2.921 | 2 | 0.0020 | 0.0027 | 0.0046 | 0.0066 | 0.0097 | 0.0128 | 74% |
| Sb–Sb | 2.923 | 1 | 0.0021 | 0.0028 | 0.0047 | 0.0068 | 0.0100 | 0.0133 | 75% |
| Sb–Sb | 2.924 | 1 | 0.0020 | 0.0028 | 0.0046 | 0.0066 | 0.0098 | 0.0130 | 73% |
| Sb–Sb | 2.925 | 1 | 0.0020 | 0.0028 | 0.0046 | 0.0066 | 0.0098 | 0.0129 | 73% |
| Sb–Sb | 2.925 | 2 | 0.0021 | 0.0029 | 0.0048 | 0.0069 | 0.0102 | 0.0135 | 72% |
| Sb–Sb | 2.925 | 1 | 0.0021 | 0.0029 | 0.0048 | 0.0069 | 0.0102 | 0.0135 | 73% |
| Sb–Sb | 2.925 | 1 | 0.0020 | 0.0027 | 0.0046 | 0.0066 | 0.0097 | 0.0129 | 73% |
| Sb–Sb | 2.926 | 2 | 0.0021 | 0.0028 | 0.0047 | 0.0068 | 0.0101 | 0.0134 | 73% |
| Sb–Sb | 2.927 | 1 | 0.0022 | 0.0031 | 0.0053 | 0.0077 | 0.0114 | 0.0151 | 79% |
| Sb–Sb | 2.928 | 2 | 0.0021 | 0.0028 | 0.0047 | 0.0068 | 0.0100 | 0.0133 | 71% |
| Sb–Sb | 2.929 | 1 | 0.0021 | 0.0029 | 0.0049 | 0.0071 | 0.0105 | 0.0139 | 76% |
| Sb–Sb | 2.933 | 1 | 0.0021 | 0.0029 | 0.0050 | 0.0072 | 0.0106 | 0.0140 | 72% |
| Sb–Sb | 2.939 | 1 | 0.0021 | 0.0030 | 0.0051 | 0.0073 | 0.0108 | 0.0143 | 73% |
| Sb–Sb | 3.251 | 2 | 0.0031 | 0.0059 | 0.0109 | 0.0161 | 0.0240 | 0.0319 | 42% |
| Sb–Sb | 3.255 | 1 | 0.0036 | 0.0080 | 0.0151 | 0.0224 | 0.0334 | 0.0444 | 59% |
| Sb–Sb | 3.256 | 2 | 0.0029 | 0.0054 | 0.0098 | 0.0144 | 0.0214 | 0.0285 | 41% |
| Sb–Sb | 3.263 | 1 | 0.0029 | 0.0053 | 0.0096 | 0.0142 | 0.0211 | 0.0281 | 41% |
| Sb–Sb | 3.265 | 2 | 0.0029 | 0.0055 | 0.0100 | 0.0148 | 0.0220 | 0.0292 | 41% |
| Sb–Sb | 3.266 | 2 | 0.0029 | 0.0055 | 0.0101 | 0.0149 | 0.0222 | 0.0295 | 45% |
| Sb–Sb | 3.270 | 1 | 0.0030 | 0.0057 | 0.0104 | 0.0154 | 0.0229 | 0.0304 | 43% |
| Sb–Sb | 3.271 | 1 | 0.0030 | 0.0056 | 0.0102 | 0.0150 | 0.0223 | 0.0297 | 44% |
| Sb–Sb | 3.275 | 1 | 0.0029 | 0.0055 | 0.0101 | 0.0149 | 0.0221 | 0.0294 | 42% |
| Sb–Sb | 3.277 | 1 | 0.0031 | 0.0063 | 0.0117 | 0.0172 | 0.0256 | 0.0341 | 44% |
| Sb–Sb | 3.289 | 1 | 0.0031 | 0.0059 | 0.0108 | 0.0159 | 0.0236 | 0.0314 | 40% |
| Sb–Sb | 3.298 | 2 | 0.0030 | 0.0056 | 0.0103 | 0.0152 | 0.0225 | 0.0300 | 39% |
| Sb–Sb | 3.301 | 1 | 0.0030 | 0.0057 | 0.0105 | 0.0155 | 0.0231 | 0.0307 | 41% |
| Sb–Sb | 3.310 | 2 | 0.0032 | 0.0063 | 0.0116 | 0.0172 | 0.0256 | 0.0340 | 41% |
| Sb–Sb | 3.312 | 1 | 0.0030 | 0.0058 | 0.0106 | 0.0156 | 0.0232 | 0.0309 | 38% |
| Sb–Sb | 3.312 | 2 | 0.0030 | 0.0056 | 0.0102 | 0.0150 | 0.0224 | 0.0297 | 38% |
| Sb–Sb | 3.316 | 1 | 0.0029 | 0.0055 | 0.0100 | 0.0148 | 0.0220 | 0.0293 | 39% |
| Sb–Sb | 3.318 | 1 | 0.0032 | 0.0064 | 0.0119 | 0.0176 | 0.0263 | 0.0349 | 39% |
| Sb–Sb | 3.325 | 2 | 0.0030 | 0.0056 | 0.0102 | 0.0150 | 0.0223 | 0.0296 | 37% |
| Sb–Sb | 3.326 | 2 | 0.0030 | 0.0055 | 0.0101 | 0.0149 | 0.0221 | 0.0294 | 37% |
| Sb–Sb | 3.331 | 1 | 0.0030 | 0.0057 | 0.0105 | 0.0155 | 0.0230 | 0.0306 | 37% |
| Sb–Sb | 3.332 | 2 | 0.0030 | 0.0058 | 0.0106 | 0.0156 | 0.0232 | 0.0309 | 36% |
| Sb–Sb | 3.335 | 2 | 0.0030 | 0.0057 | 0.0104 | 0.0153 | 0.0228 | 0.0303 | 37% |
| Sb–Sb | 3.336 | 1 | 0.0030 | 0.0058 | 0.0106 | 0.0156 | 0.0232 | 0.0308 | 37% |
| Sb–Sb | 3.337 | 2 | 0.0030 | 0.0058 | 0.0107 | 0.0157 | 0.0234 | 0.0311 | 35% |
| Sb–Sb | 3.337 | 2 | 0.0030 | 0.0057 | 0.0105 | 0.0155 | 0.0231 | 0.0308 | 38% |
| Sb–Sb | 3.356 | 2 | 0.0051 | 0.0148 | 0.0286 | 0.0427 | 0.0638 | 0.0850 | 32% |
| Sb–Sb | 3.359 | 1 | 0.0031 | 0.0062 | 0.0115 | 0.0169 | 0.0252 | 0.0335 | 34% |
| Sb–Sb | 3.363 | 1 | 0.0031 | 0.0060 | 0.0111 | 0.0164 | 0.0245 | 0.0326 | 35% |
| Sb–Sb | 3.367 | 2 | 0.0032 | 0.0064 | 0.0119 | 0.0176 | 0.0263 | 0.0349 | 37% |
| Tl–Sb | 3.073 | 1 | 0.0026 | 0.0054 | 0.0100 | 0.0147 | 0.0219 | 0.0292 | 81% |
| Tl–Sb | 3.116 | 1 | 0.0027 | 0.0053 | 0.0099 | 0.0147 | 0.0219 | 0.0291 | 88% |
| Tl–Sb | 3.136 | 2 | 0.0028 | 0.0061 | 0.0115 | 0.0170 | 0.0254 | 0.0338 | 75% |
| Tl–Sb | 3.136 | 1 | 0.0026 | 0.0055 | 0.0103 | 0.0152 | 0.0227 | 0.0302 | 67% |
| Tl–Sb | 3.172 | 2 | 0.0031 | 0.0068 | 0.0128 | 0.0189 | 0.0283 | 0.0376 | 66% |
| Tl–Sb | 3.222 | 2 | 0.0034 | 0.0084 | 0.0161 | 0.0239 | 0.0357 | 0.0476 | 65% |
| Tl–Sb | 3.230 | 2 | 0.0031 | 0.0076 | 0.0145 | 0.0215 | 0.0321 | 0.0427 | 63% |
| Tl–Sb | 3.234 | 1 | 0.0043 | 0.0132 | 0.0257 | 0.0383 | 0.0573 | 0.0763 | 62% |
| Tl–Sb | 3.254 | 1 | 0.0037 | 0.0100 | 0.0192 | 0.0286 | 0.0428 | 0.0570 | 70% |
| Tl–Sb | 3.272 | 1 | 0.0033 | 0.0082 | 0.0156 | 0.0232 | 0.0347 | 0.0462 | 52% |
| Tl–Sb | 3.285 | 1 | 0.0031 | 0.0072 | 0.0137 | 0.0203 | 0.0302 | 0.0403 | 48% |
| Tl–Sb | 3.433 | 1 | 0.0049 | 0.0158 | 0.0308 | 0.0459 | 0.0688 | 0.0916 | 42% |
| Tl–Sb | 3.444 | 2 | 0.0038 | 0.0101 | 0.0194 | 0.0290 | 0.0433 | 0.0576 | 34% |
| Tl–Sb | 3.558 | 1 | 0.0058 | 0.0196 | 0.0385 | 0.0575 | 0.0861 | 0.1147 | 13% |
| Tl–Sb | 3.613 | 2 | 0.0064 | 0.0230 | 0.0453 | 0.0677 | 0.1014 | 0.1351 | 20% |
| Bi–Sb | 2.983 | 2 | 0.0018 | 0.0026 | 0.0044 | 0.0064 | 0.0094 | 0.0125 | 74% |
| Bi–Sb | 2.986 | 2 | 0.0018 | 0.0027 | 0.0046 | 0.0067 | 0.0099 | 0.0131 | 80% |
| Bi–Sb | 2.988 | 2 | 0.0018 | 0.0026 | 0.0045 | 0.0065 | 0.0096 | 0.0128 | 73% |
| Bi–Sb | 2.993 | 1 | 0.0018 | 0.0026 | 0.0045 | 0.0065 | 0.0096 | 0.0127 | 73% |
| Bi–Sb | 2.997 | 1 | 0.0018 | 0.0027 | 0.0046 | 0.0067 | 0.0098 | 0.0131 | 73% |
| Bi–Sb | 3.006 | 1 | 0.0019 | 0.0030 | 0.0053 | 0.0077 | 0.0114 | 0.0151 | 82% |
| Bi–Sb | 3.019 | 2 | 0.0020 | 0.0031 | 0.0054 | 0.0080 | 0.0118 | 0.0157 | 74% |
| Bi–Sb | 3.021 | 2 | 0.0020 | 0.0032 | 0.0056 | 0.0082 | 0.0122 | 0.0162 | 77% |
| Bi–Sb | 3.030 | 1 | 0.0021 | 0.0033 | 0.0058 | 0.0085 | 0.0126 | 0.0168 | 78% |
| Bi–Sb | 3.031 | 1 | 0.0020 | 0.0031 | 0.0056 | 0.0081 | 0.0120 | 0.0160 | 75% |
| Bi–Sb | 3.038 | 2 | 0.0023 | 0.0039 | 0.0071 | 0.0105 | 0.0156 | 0.0207 | 82% |
| Bi–Sb | 3.332 | 1 | 0.0025 | 0.0049 | 0.0091 | 0.0134 | 0.0200 | 0.0266 | 44% |
| Bi–Sb | 3.340 | 1 | 0.0025 | 0.0049 | 0.0091 | 0.0135 | 0.0201 | 0.0267 | 45% |
| Bi–Sb | 3.364 | 2 | 0.0026 | 0.0053 | 0.0099 | 0.0146 | 0.0218 | 0.0289 | 41% |
| Bi–Sb | 3.376 | 1 | 0.0030 | 0.0071 | 0.0134 | 0.0199 | 0.0296 | 0.0394 | 45% |
| Bi–Sb | 3.381 | 2 | 0.0026 | 0.0052 | 0.0097 | 0.0144 | 0.0214 | 0.0285 | 40% |
| Bi–Sb | 3.414 | 1 | 0.0030 | 0.0067 | 0.0126 | 0.0186 | 0.0278 | 0.0370 | 41% |
| Bi–Sb | 3.418 | 2 | 0.0028 | 0.0063 | 0.0118 | 0.0174 | 0.0260 | 0.0346 | 40% |
| Bi–Sb | 3.439 | 2 | 0.0030 | 0.0068 | 0.0129 | 0.0191 | 0.0285 | 0.0379 | 38% |
| Tl–Tl | 3.252 | 2 | 0.0030 | 0.0078 | 0.0149 | 0.0222 | 0.0333 | 0.0443 | 74% |
| Tl–Tl | 3.265 | 2 | 0.0040 | 0.0132 | 0.0258 | 0.0386 | 0.0577 | 0.0769 | 75% |
| Tl–Tl | 3.283 | 1 | 0.0034 | 0.0099 | 0.0192 | 0.0286 | 0.0428 | 0.0571 | 64% |
| Tl–Tl | 3.357 | 2 | 0.0040 | 0.0126 | 0.0247 | 0.0368 | 0.0552 | 0.0735 | 62% |
| Tl–Tl | 3.476 | 2 | 0.0051 | 0.0176 | 0.0346 | 0.0518 | 0.0776 | 0.1034 | 38% |
| Tl–Tl | 3.495 | 1 | 0.0045 | 0.0147 | 0.0289 | 0.0431 | 0.0646 | 0.0860 | 31% |
| Tl–Tl | 3.512 | 2 | 0.0049 | 0.0171 | 0.0336 | 0.0502 | 0.0752 | 0.1002 | 45% |
| Tl–Tl | 3.533 | 2 | 0.0053 | 0.0189 | 0.0372 | 0.0557 | 0.0834 | 0.1111 | 36% |
| Tl–Tl | 3.557 | 2 | 0.0052 | 0.0182 | 0.0357 | 0.0534 | 0.0801 | 0.1067 | 38% |
| Tl–Tl | 3.589 | 2 | 0.0061 | 0.0228 | 0.0449 | 0.0672 | 0.1007 | 0.1343 | 39% |
| Tl–Tl | 3.601 | 2 | 0.0059 | 0.0216 | 0.0426 | 0.0638 | 0.0956 | 0.1274 | 41% |
| Tl–Tl | 3.663 | 2 | 0.0073 | 0.0286 | 0.0566 | 0.0848 | 0.1270 | 0.1693 | 16% |
| Tl–Tl | 3.675 | 1 | 0.0045 | 0.0147 | 0.0289 | 0.0431 | 0.0646 | 0.0860 | 36% |
| Tl–Tl | 3.757 | 1 | 0.0088 | 0.0362 | 0.0718 | 0.1075 | 0.1612 | 0.2149 | 2% |
| Tl–Tl | 3.816 | 1 | 0.0055 | 0.0202 | 0.0397 | 0.0594 | 0.0890 | 0.1187 | 10% |
| Tl–Tl | 3.849 | 2 | 0.0091 | 0.0373 | 0.0741 | 0.1110 | 0.1664 | 0.2218 | −3% |
| Tl–Tl | 3.868 | 2 | 0.0054 | 0.0193 | 0.0380 | 0.0568 | 0.0851 | 0.1134 | 22% |
| Tl–Bi | 3.147 | 2 | 0.0023 | 0.0051 | 0.0096 | 0.0143 | 0.0213 | 0.0283 | 93% |
| Tl–Bi | 3.173 | 1 | 0.0023 | 0.0051 | 0.0096 | 0.0142 | 0.0212 | 0.0282 | 82% |
| Tl–Bi | 3.207 | 2 | 0.0026 | 0.0062 | 0.0118 | 0.0176 | 0.0263 | 0.0350 | 79% |
| Tl–Bi | 3.209 | 2 | 0.0026 | 0.0061 | 0.0117 | 0.0173 | 0.0259 | 0.0345 | 81% |
| Tl–Bi | 3.225 | 1 | 0.0027 | 0.0066 | 0.0126 | 0.0187 | 0.0279 | 0.0371 | 66% |
| Tl–Bi | 3.241 | 2 | 0.0028 | 0.0071 | 0.0136 | 0.0203 | 0.0303 | 0.0403 | 81% |
| Tl–Bi | 3.255 | 2 | 0.0030 | 0.0078 | 0.0151 | 0.0225 | 0.0336 | 0.0448 | 81% |
| Tl–Bi | 3.291 | 1 | 0.0027 | 0.0065 | 0.0125 | 0.0186 | 0.0278 | 0.0370 | 70% |
| Tl–Bi | 3.306 | 2 | 0.0036 | 0.0112 | 0.0218 | 0.0326 | 0.0487 | 0.0649 | 66% |
| Tl–Bi | 3.333 | 1 | 0.0032 | 0.0091 | 0.0176 | 0.0262 | 0.0392 | 0.0523 | 63% |
| Tl–Bi | 3.362 | 1 | 0.0037 | 0.0109 | 0.0213 | 0.0318 | 0.0476 | 0.0634 | 63% |
| Tl–Bi | 3.379 | 1 | 0.0042 | 0.0140 | 0.0274 | 0.0409 | 0.0612 | 0.0816 | 65% |
| Tl–Bi | 3.393 | 2 | 0.0036 | 0.0105 | 0.0204 | 0.0304 | 0.0455 | 0.0606 | 64% |
| Tl–Bi | 3.423 | 1 | 0.0042 | 0.0139 | 0.0272 | 0.0407 | 0.0610 | 0.0812 | 55% |
| Tl–Bi | 3.451 | 2 | 0.0046 | 0.0155 | 0.0305 | 0.0456 | 0.0683 | 0.0910 | 70% |
| Tl–Bi | 3.509 | 2 | 0.0046 | 0.0156 | 0.0306 | 0.0457 | 0.0684 | 0.0912 | 69% |
| Tl–Bi | 3.544 | 2 | 0.0040 | 0.0130 | 0.0254 | 0.0380 | 0.0569 | 0.0758 | 33% |
| Tl–Bi | 3.614 | 1 | 0.0052 | 0.0184 | 0.0362 | 0.0541 | 0.0810 | 0.1079 | 34% |
| Tl–Bi | 3.629 | 2 | 0.0040 | 0.0130 | 0.0253 | 0.0378 | 0.0567 | 0.0755 | 27% |
| Tl–Bi | 3.637 | 2 | 0.0055 | 0.0197 | 0.0388 | 0.0581 | 0.0870 | 0.1160 | 34% |
| Tl–Bi | 3.672 | 2 | 0.0049 | 0.0170 | 0.0334 | 0.0500 | 0.0749 | 0.0998 | 31% |
| Tl–Bi | 3.872 | 2 | 0.0052 | 0.0188 | 0.0371 | 0.0555 | 0.0831 | 0.1107 | 24% |
| Bi–Bi | 3.199 | 1 | 0.0025 | 0.0058 | 0.0111 | 0.0165 | 0.0247 | 0.0329 | 76% |

Where a shell is narrow, a measurement sees its thermal σ² and the static variance of its lengths added together. By kind, and split at any gap of over 0.2 Å, these are:

| Pair | Contacts in the primitive cell | Mean length (Å) | Static variance (Å²) | Thermal σ² at 20 K (Å²) | At 300 K | Range of lengths (Å) | Range of σ² at 300 K |
| --- | --- | --- | --- | --- | --- | --- | --- |
| Sb–Sb from 2.90 Å | 48 | 2.917 | 0.0001 | 0.0020 | 0.0066 | 2.899 to 2.939 | 0.0062 to 0.0077 |
| Sb–Sb from 3.25 Å | 45 | 3.308 | 0.0012 | 0.0031 | 0.0169 | 3.251 to 3.367 | 0.0142 to 0.0427 |
| Tl–Sb | 21 | 3.285 | 0.0260 | 0.0037 | 0.0293 | 3.073 to 3.613 | 0.0147 to 0.0677 |
| Bi–Sb from 2.98 Å | 17 | 3.007 | 0.0004 | 0.0019 | 0.0076 | 2.983 to 3.038 | 0.0064 to 0.0105 |
| Bi–Sb from 3.33 Å | 12 | 3.389 | 0.0012 | 0.0028 | 0.0164 | 3.332 to 3.439 | 0.0134 to 0.0199 |
| Tl–Tl | 29 | 3.554 | 0.0361 | 0.0054 | 0.0575 | 3.252 to 3.868 | 0.0222 to 0.1110 |
| Tl–Bi | 36 | 3.415 | 0.0390 | 0.0037 | 0.0338 | 3.147 to 3.872 | 0.0142 to 0.0581 |
| Bi–Bi | 1 | 3.199 | 0.0000 | 0.0025 | 0.0165 | 3.199 to 3.199 | 0.0165 to 0.0165 |

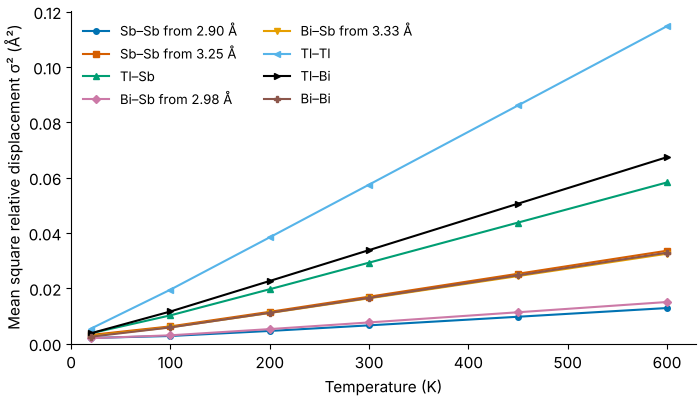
The mean σ² of each kind of near contact in ordering F2-184. A stiff bond has a small value that rises slowly.

### Pair distribution

Every pair within 13.5 Å adds a Gaussian of variance σ² at its distance. With ρᵢⱼ(r) the pairs of two elements per Å and per atom, each counted from both of its atoms, ρ the atoms per Å³ and w an element's weight, G(r) = Σ wᵢ·wⱼ·ρᵢⱼ(r)/(⟨w⟩²·r) − 4πr·ρ. Here ρ = 1/30.545. For X-rays w is taken as the atomic number, and for neutrons it is the natural element's scattering length in pymatgen's table. At 300 K, in 1/Å²:

| r (Å) | X-rays | neutrons |
| --- | --- | --- |
| 1.20 | −0.49 | −0.49 |
| 1.30 | −0.53 | −0.53 |
| 1.40 | −0.58 | −0.58 |
| 1.50 | −0.62 | −0.62 |
| 1.60 | −0.66 | −0.66 |
| 1.70 | −0.70 | −0.70 |
| 1.80 | −0.74 | −0.74 |
| 1.90 | −0.78 | −0.78 |
| 2.00 | −0.82 | −0.82 |
| 2.10 | −0.86 | −0.86 |
| 2.20 | −0.90 | −0.90 |
| 2.30 | −0.95 | −0.95 |
| 2.40 | −0.99 | −0.99 |
| 2.50 | −1.03 | −1.03 |
| 2.60 | −1.07 | −1.07 |
| 2.70 | −1.04 | −1.04 |
| 2.80 | −0.36 | −0.35 |
| 2.90 | 1.31 | 1.34 |
| 3.00 | 1.51 | 1.50 |
| 3.10 | 1.10 | 1.08 |
| 3.20 | 1.59 | 1.57 |
| 3.30 | 1.94 | 1.93 |
| 3.40 | 1.48 | 1.46 |
| 3.50 | 0.64 | 0.62 |
| 3.60 | 0.00 | −0.01 |
| 3.70 | −0.37 | −0.38 |
| 3.80 | −0.60 | −0.61 |
| 3.90 | −0.72 | −0.72 |
| 4.00 | −0.62 | −0.63 |
| 4.10 | −0.10 | −0.10 |
| 4.20 | 0.93 | 0.94 |
| 4.30 | 1.85 | 1.87 |
| 4.40 | 1.93 | 1.95 |
| 4.50 | 1.21 | 1.23 |
| 4.60 | 0.22 | 0.22 |
| 4.70 | −0.64 | −0.64 |
| 4.80 | −1.13 | −1.14 |
| 4.90 | −1.26 | −1.27 |
| 5.00 | −1.06 | −1.07 |
| 5.10 | −0.62 | −0.63 |
| 5.20 | −0.16 | −0.16 |
| 5.30 | 0.06 | 0.06 |
| 5.40 | 0.01 | 0.00 |
| 5.50 | −0.25 | −0.26 |
| 5.60 | −0.57 | −0.58 |
| 5.70 | −0.77 | −0.78 |
| 5.80 | −0.81 | −0.82 |
| 5.90 | −0.73 | −0.74 |
| 6.00 | −0.48 | −0.49 |
| 6.10 | 0.00 | 0.00 |
| 6.20 | 0.38 | 0.38 |
| 6.30 | 0.19 | 0.18 |
| 6.40 | −0.31 | −0.32 |
| 6.50 | −0.42 | −0.44 |
| 6.60 | 0.17 | 0.16 |
| 6.70 | 1.20 | 1.20 |
| 6.80 | 1.91 | 1.92 |
| 6.90 | 1.75 | 1.75 |
| 7.00 | 0.95 | 0.95 |
| 7.10 | 0.22 | 0.21 |
| 7.20 | 0.12 | 0.11 |
| 7.30 | 0.68 | 0.68 |
| 7.40 | 1.45 | 1.47 |
| 7.50 | 1.78 | 1.80 |
| 7.60 | 1.26 | 1.28 |
| 7.70 | 0.26 | 0.27 |
| 7.80 | −0.56 | −0.56 |
| 7.90 | −1.02 | −1.02 |
| 8.00 | −1.33 | −1.34 |

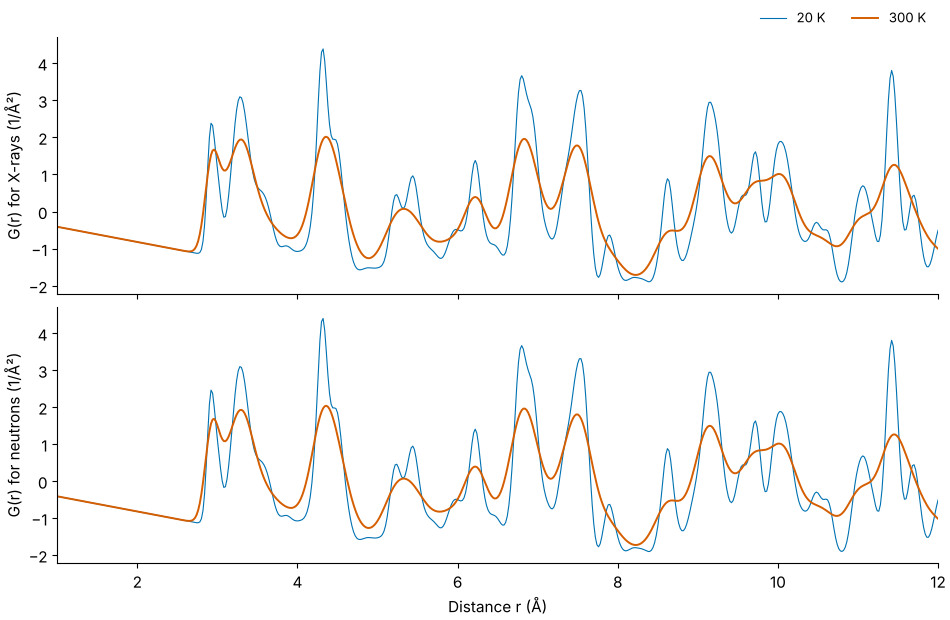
The reduced pair distribution function of ordering F2-184 at 20 and 300 K, weighted for X-rays and for neutrons. The peaks' widths come from harmonic vibration alone, with no instrument's blur.

### Kinetic energies and isotopes

An atom's kinetic energy K is half of its share of every mode's energy, and its mean force constant is its mass times its mean square angular frequency. K exceeds the classical 3kT/2 by an amount that, when hot, goes as the force constant over the mass, so among one element's sites the stiffest draws the heavy isotopes most. Modes too soft to count elsewhere are given their classical energy here. For a nominal isotope one unit heavier than the element's mean mass m, whether or not it has one, ln β = (K/kT − 3/2)/(m + 1), to first order in the mass. For the first site below at 300 K that is (39.650/25.852 − 1.5)/(121.76 + 1) = 0.27×10⁻³. Between two phases at equilibrium the difference of their 1000 ln β is the vibrational part of the fractionation, per thousand. In the heaviest elements the nucleus's size matters more.

| Element | Atoms | Nearest neighbour (Å) | K at 20 K (meV) | K at 300 K | K at 600 K | Force constant (N/m) | 1000 ln β at 300 K | At 600 K |
| --- | --- | --- | --- | --- | --- | --- | --- | --- |
| Sb | 1 | 2.925 | 9.531 | 39.650 | 77.994 | 85 | 0.27 | 0.07 |
| Sb | 1 | 2.912 | 9.610 | 39.672 | 78.005 | 87 | 0.28 | 0.07 |
| Sb | 1 | 2.923 | 9.458 | 39.637 | 77.987 | 83 | 0.27 | 0.07 |
| Sb | 1 | 2.905 | 9.690 | 39.687 | 78.013 | 88 | 0.29 | 0.07 |
| Sb | 1 | 2.907 | 9.515 | 39.656 | 77.997 | 85 | 0.28 | 0.07 |
| Sb | 1 | 2.908 | 9.710 | 39.690 | 78.015 | 89 | 0.29 | 0.07 |
| Sb | 1 | 2.914 | 9.545 | 39.652 | 77.995 | 85 | 0.28 | 0.07 |
| Sb | 1 | 2.910 | 9.734 | 39.694 | 78.016 | 89 | 0.29 | 0.07 |
| Sb | 1 | 2.907 | 9.601 | 39.667 | 78.003 | 86 | 0.28 | 0.07 |
| Sb | 1 | 2.921 | 9.209 | 39.595 | 77.966 | 79 | 0.26 | 0.06 |
| Sb | 1 | 2.927 | 9.319 | 39.606 | 77.972 | 80 | 0.26 | 0.07 |
| Sb | 1 | 2.910 | 9.572 | 39.665 | 78.002 | 86 | 0.28 | 0.07 |
| Sb | 1 | 2.911 | 9.445 | 39.640 | 77.989 | 84 | 0.27 | 0.07 |
| Sb | 1 | 2.919 | 9.556 | 39.656 | 77.997 | 85 | 0.28 | 0.07 |
| Sb | 1 | 3.038 | 7.319 | 39.283 | 77.809 | 49 | 0.16 | 0.04 |
| Sb | 1 | 2.912 | 9.635 | 39.658 | 77.998 | 85 | 0.28 | 0.07 |
| Sb | 1 | 2.910 | 9.646 | 39.678 | 78.008 | 87 | 0.28 | 0.07 |
| Sb | 1 | 2.905 | 9.648 | 39.660 | 77.999 | 86 | 0.28 | 0.07 |
| Sb | 1 | 2.925 | 9.424 | 39.628 | 77.983 | 83 | 0.27 | 0.07 |
| Sb | 1 | 2.899 | 9.550 | 39.668 | 78.003 | 87 | 0.28 | 0.07 |
| Sb | 1 | 3.021 | 8.168 | 39.409 | 77.873 | 61 | 0.20 | 0.05 |
| Sb | 1 | 2.914 | 9.632 | 39.672 | 78.005 | 87 | 0.28 | 0.07 |
| Sb | 1 | 2.908 | 9.661 | 39.682 | 78.010 | 88 | 0.28 | 0.07 |
| Sb | 1 | 2.921 | 9.530 | 39.654 | 77.996 | 85 | 0.28 | 0.07 |
| Sb | 1 | 2.910 | 9.643 | 39.680 | 78.009 | 88 | 0.28 | 0.07 |
| Sb | 1 | 2.925 | 9.427 | 39.630 | 77.984 | 83 | 0.27 | 0.07 |
| Sb | 1 | 2.910 | 9.625 | 39.664 | 78.001 | 86 | 0.28 | 0.07 |
| Sb | 1 | 2.920 | 9.608 | 39.668 | 78.003 | 87 | 0.28 | 0.07 |
| Sb | 1 | 2.911 | 9.677 | 39.674 | 78.006 | 87 | 0.28 | 0.07 |
| Sb | 1 | 2.918 | 9.587 | 39.665 | 78.002 | 86 | 0.28 | 0.07 |
| Sb | 1 | 2.903 | 9.273 | 39.589 | 77.963 | 79 | 0.26 | 0.06 |
| Sb | 1 | 2.911 | 9.009 | 39.571 | 77.954 | 77 | 0.25 | 0.06 |
| Sb | 1 | 3.073 | 7.519 | 39.300 | 77.818 | 51 | 0.16 | 0.04 |
| Sb | 1 | 2.911 | 9.400 | 39.644 | 77.991 | 84 | 0.27 | 0.07 |
| Sb | 1 | 2.921 | 9.045 | 39.579 | 77.958 | 78 | 0.25 | 0.06 |
| Sb | 1 | 2.925 | 9.359 | 39.619 | 77.979 | 82 | 0.27 | 0.07 |
| Sb | 1 | 2.899 | 9.593 | 39.684 | 78.012 | 88 | 0.29 | 0.07 |
| Sb | 1 | 2.911 | 9.498 | 39.651 | 77.995 | 85 | 0.28 | 0.07 |
| Sb | 1 | 2.921 | 9.325 | 39.620 | 77.979 | 82 | 0.27 | 0.07 |
| Tl | 1 | 3.116 | 5.677 | 39.073 | 77.704 | 48 | 0.06 | 0.01 |
| Tl | 1 | 3.136 | 5.335 | 39.033 | 77.684 | 41 | 0.05 | 0.01 |
| Tl | 1 | 3.255 | 5.020 | 38.990 | 77.662 | 34 | 0.04 | 0.01 |
| Tl | 1 | 3.230 | 5.133 | 39.005 | 77.670 | 37 | 0.04 | 0.01 |
| Tl | 1 | 3.393 | 4.320 | 38.917 | 77.626 | 23 | 0.03 | 0.01 |
| Tl | 1 | 3.207 | 4.801 | 38.968 | 77.651 | 31 | 0.04 | 0.01 |
| Tl | 1 | 3.073 | 5.377 | 39.036 | 77.685 | 42 | 0.05 | 0.01 |
| Tl | 1 | 3.241 | 4.466 | 38.941 | 77.638 | 26 | 0.03 | 0.01 |
| Tl | 1 | 3.291 | 4.511 | 38.939 | 77.636 | 26 | 0.03 | 0.01 |
| Tl | 1 | 3.172 | 4.972 | 38.985 | 77.660 | 34 | 0.04 | 0.01 |
| Tl | 1 | 3.222 | 4.519 | 38.940 | 77.637 | 26 | 0.03 | 0.01 |
| Tl | 1 | 3.173 | 4.851 | 38.977 | 77.656 | 32 | 0.04 | 0.01 |
| Bi | 1 | 3.207 | 5.650 | 39.063 | 77.699 | 47 | 0.05 | 0.01 |
| Bi | 1 | 2.983 | 7.188 | 39.286 | 77.811 | 84 | 0.09 | 0.02 |
| Bi | 1 | 2.988 | 7.152 | 39.280 | 77.808 | 84 | 0.09 | 0.02 |
| Bi | 1 | 3.038 | 5.839 | 39.097 | 77.716 | 53 | 0.06 | 0.01 |
| Bi | 1 | 3.241 | 5.358 | 39.031 | 77.683 | 42 | 0.05 | 0.01 |
| Bi | 1 | 3.147 | 5.435 | 39.046 | 77.690 | 45 | 0.05 | 0.01 |
| Bi | 1 | 2.986 | 6.843 | 39.240 | 77.788 | 77 | 0.09 | 0.02 |
| Bi | 1 | 3.006 | 6.708 | 39.215 | 77.775 | 73 | 0.08 | 0.02 |
| Bi | 1 | 3.019 | 6.272 | 39.160 | 77.747 | 63 | 0.07 | 0.02 |

## Ordering F2-48

The phonons are the learned potential's, from a supercell of 1200 atoms and a mesh of 18×8×2 wave vectors. Distances are those of its static structure, with no thermal expansion.

### Near contacts

Each row is a set of contacts that symmetry makes equal, in the first shell of its two elements. Two elements are listed if their shortest distance is within 1.25 times the larger of their nearest-neighbour distances. A shell ends at the widest gap in their distances that begins within 1.35 times the shortest. σ² is in Å². The last column is the share of the two atoms' separate motion at 300 K that their moving together removes.

| Pair | Length (Å) | In the primitive cell | σ² at 20 K | σ² at 100 K | σ² at 200 K | σ² at 300 K | σ² at 450 K | σ² at 600 K | Correlation |
| --- | --- | --- | --- | --- | --- | --- | --- | --- | --- |
| Sb–Sb | 2.895 | 1 | 0.0020 | 0.0026 | 0.0042 | 0.0061 | 0.0089 | 0.0118 | 77% |
| Sb–Sb | 2.898 | 1 | 0.0020 | 0.0027 | 0.0045 | 0.0064 | 0.0094 | 0.0125 | 80% |
| Sb–Sb | 2.908 | 2 | 0.0020 | 0.0027 | 0.0044 | 0.0063 | 0.0093 | 0.0123 | 74% |
| Sb–Sb | 2.910 | 1 | 0.0020 | 0.0027 | 0.0045 | 0.0065 | 0.0096 | 0.0127 | 77% |
| Sb–Sb | 2.910 | 2 | 0.0020 | 0.0026 | 0.0043 | 0.0063 | 0.0092 | 0.0122 | 73% |
| Sb–Sb | 2.910 | 1 | 0.0020 | 0.0027 | 0.0046 | 0.0066 | 0.0097 | 0.0128 | 78% |
| Sb–Sb | 2.912 | 2 | 0.0020 | 0.0027 | 0.0044 | 0.0064 | 0.0093 | 0.0124 | 73% |
| Sb–Sb | 2.912 | 1 | 0.0020 | 0.0027 | 0.0044 | 0.0063 | 0.0093 | 0.0124 | 74% |
| Sb–Sb | 2.912 | 2 | 0.0020 | 0.0026 | 0.0044 | 0.0063 | 0.0092 | 0.0122 | 72% |
| Sb–Sb | 2.913 | 1 | 0.0020 | 0.0027 | 0.0044 | 0.0063 | 0.0093 | 0.0124 | 74% |
| Sb–Sb | 2.913 | 2 | 0.0020 | 0.0026 | 0.0044 | 0.0063 | 0.0092 | 0.0122 | 72% |
| Sb–Sb | 2.913 | 1 | 0.0020 | 0.0027 | 0.0044 | 0.0064 | 0.0094 | 0.0124 | 73% |
| Sb–Sb | 2.915 | 1 | 0.0020 | 0.0027 | 0.0044 | 0.0063 | 0.0093 | 0.0123 | 73% |
| Sb–Sb | 2.915 | 1 | 0.0020 | 0.0027 | 0.0044 | 0.0063 | 0.0093 | 0.0123 | 73% |
| Sb–Sb | 2.915 | 2 | 0.0020 | 0.0027 | 0.0044 | 0.0064 | 0.0094 | 0.0124 | 73% |
| Sb–Sb | 2.916 | 1 | 0.0020 | 0.0027 | 0.0045 | 0.0065 | 0.0095 | 0.0126 | 74% |
| Sb–Sb | 2.917 | 2 | 0.0020 | 0.0027 | 0.0045 | 0.0064 | 0.0094 | 0.0125 | 72% |
| Sb–Sb | 2.917 | 2 | 0.0020 | 0.0027 | 0.0045 | 0.0064 | 0.0095 | 0.0125 | 73% |
| Sb–Sb | 2.917 | 1 | 0.0020 | 0.0028 | 0.0046 | 0.0066 | 0.0098 | 0.0129 | 78% |
| Sb–Sb | 2.918 | 2 | 0.0020 | 0.0027 | 0.0046 | 0.0066 | 0.0097 | 0.0128 | 72% |
| Sb–Sb | 2.918 | 2 | 0.0020 | 0.0027 | 0.0046 | 0.0066 | 0.0097 | 0.0128 | 73% |
| Sb–Sb | 2.918 | 1 | 0.0020 | 0.0027 | 0.0045 | 0.0064 | 0.0095 | 0.0126 | 72% |
| Sb–Sb | 2.920 | 2 | 0.0021 | 0.0029 | 0.0048 | 0.0069 | 0.0102 | 0.0135 | 76% |
| Sb–Sb | 2.920 | 1 | 0.0020 | 0.0027 | 0.0045 | 0.0064 | 0.0094 | 0.0125 | 73% |
| Sb–Sb | 2.921 | 2 | 0.0021 | 0.0028 | 0.0046 | 0.0067 | 0.0098 | 0.0130 | 72% |
| Sb–Sb | 2.921 | 2 | 0.0020 | 0.0027 | 0.0046 | 0.0066 | 0.0097 | 0.0128 | 73% |
| Sb–Sb | 2.922 | 1 | 0.0020 | 0.0028 | 0.0046 | 0.0066 | 0.0098 | 0.0129 | 74% |
| Sb–Sb | 2.923 | 1 | 0.0021 | 0.0028 | 0.0047 | 0.0068 | 0.0100 | 0.0132 | 72% |
| Sb–Sb | 2.925 | 2 | 0.0021 | 0.0029 | 0.0048 | 0.0070 | 0.0103 | 0.0136 | 77% |
| Sb–Sb | 2.926 | 1 | 0.0021 | 0.0028 | 0.0047 | 0.0068 | 0.0101 | 0.0133 | 72% |
| Sb–Sb | 2.929 | 1 | 0.0021 | 0.0029 | 0.0049 | 0.0070 | 0.0103 | 0.0137 | 73% |
| Sb–Sb | 2.929 | 2 | 0.0021 | 0.0029 | 0.0048 | 0.0070 | 0.0103 | 0.0136 | 76% |
| Sb–Sb | 2.929 | 2 | 0.0021 | 0.0029 | 0.0049 | 0.0071 | 0.0105 | 0.0139 | 76% |
| Sb–Sb | 2.934 | 2 | 0.0021 | 0.0029 | 0.0049 | 0.0071 | 0.0105 | 0.0139 | 72% |
| Sb–Sb | 3.223 | 1 | 0.0028 | 0.0051 | 0.0093 | 0.0137 | 0.0204 | 0.0271 | 47% |
| Sb–Sb | 3.236 | 1 | 0.0029 | 0.0055 | 0.0100 | 0.0147 | 0.0218 | 0.0290 | 43% |
| Sb–Sb | 3.241 | 2 | 0.0029 | 0.0055 | 0.0100 | 0.0148 | 0.0220 | 0.0292 | 46% |
| Sb–Sb | 3.252 | 2 | 0.0029 | 0.0055 | 0.0100 | 0.0148 | 0.0220 | 0.0292 | 41% |
| Sb–Sb | 3.261 | 1 | 0.0030 | 0.0056 | 0.0103 | 0.0152 | 0.0227 | 0.0301 | 44% |
| Sb–Sb | 3.262 | 2 | 0.0030 | 0.0056 | 0.0103 | 0.0152 | 0.0226 | 0.0300 | 41% |
| Sb–Sb | 3.262 | 1 | 0.0030 | 0.0057 | 0.0104 | 0.0153 | 0.0228 | 0.0303 | 44% |
| Sb–Sb | 3.268 | 2 | 0.0030 | 0.0056 | 0.0103 | 0.0152 | 0.0226 | 0.0301 | 42% |
| Sb–Sb | 3.274 | 2 | 0.0032 | 0.0066 | 0.0122 | 0.0180 | 0.0267 | 0.0356 | 41% |
| Sb–Sb | 3.276 | 2 | 0.0030 | 0.0057 | 0.0105 | 0.0154 | 0.0229 | 0.0305 | 43% |
| Sb–Sb | 3.277 | 1 | 0.0029 | 0.0055 | 0.0101 | 0.0149 | 0.0222 | 0.0295 | 42% |
| Sb–Sb | 3.282 | 1 | 0.0029 | 0.0054 | 0.0099 | 0.0145 | 0.0216 | 0.0287 | 41% |
| Sb–Sb | 3.287 | 2 | 0.0029 | 0.0053 | 0.0097 | 0.0144 | 0.0213 | 0.0284 | 40% |
| Sb–Sb | 3.297 | 2 | 0.0029 | 0.0053 | 0.0097 | 0.0143 | 0.0212 | 0.0282 | 40% |
| Sb–Sb | 3.302 | 1 | 0.0029 | 0.0054 | 0.0098 | 0.0145 | 0.0215 | 0.0286 | 41% |
| Sb–Sb | 3.302 | 1 | 0.0032 | 0.0066 | 0.0122 | 0.0180 | 0.0268 | 0.0356 | 42% |
| Sb–Sb | 3.303 | 1 | 0.0029 | 0.0054 | 0.0099 | 0.0145 | 0.0216 | 0.0287 | 40% |
| Sb–Sb | 3.306 | 1 | 0.0029 | 0.0054 | 0.0098 | 0.0145 | 0.0215 | 0.0286 | 40% |
| Sb–Sb | 3.307 | 1 | 0.0029 | 0.0054 | 0.0098 | 0.0144 | 0.0215 | 0.0286 | 40% |
| Sb–Sb | 3.307 | 2 | 0.0029 | 0.0054 | 0.0098 | 0.0144 | 0.0214 | 0.0285 | 39% |
| Sb–Sb | 3.310 | 2 | 0.0029 | 0.0054 | 0.0099 | 0.0146 | 0.0218 | 0.0290 | 39% |
| Sb–Sb | 3.311 | 2 | 0.0030 | 0.0057 | 0.0105 | 0.0155 | 0.0230 | 0.0306 | 38% |
| Sb–Sb | 3.312 | 1 | 0.0029 | 0.0055 | 0.0100 | 0.0147 | 0.0219 | 0.0291 | 39% |
| Sb–Sb | 3.313 | 2 | 0.0029 | 0.0055 | 0.0100 | 0.0147 | 0.0219 | 0.0291 | 38% |
| Sb–Sb | 3.313 | 2 | 0.0029 | 0.0054 | 0.0099 | 0.0146 | 0.0217 | 0.0289 | 38% |
| Sb–Sb | 3.320 | 1 | 0.0031 | 0.0059 | 0.0108 | 0.0160 | 0.0238 | 0.0316 | 39% |
| Sb–Sb | 3.320 | 2 | 0.0031 | 0.0061 | 0.0113 | 0.0166 | 0.0247 | 0.0329 | 40% |
| Sb–Sb | 3.321 | 1 | 0.0032 | 0.0064 | 0.0118 | 0.0175 | 0.0260 | 0.0346 | 41% |
| Sb–Sb | 3.327 | 2 | 0.0031 | 0.0061 | 0.0112 | 0.0165 | 0.0246 | 0.0327 | 39% |
| Sb–Sb | 3.347 | 1 | 0.0032 | 0.0063 | 0.0116 | 0.0172 | 0.0256 | 0.0341 | 39% |
| Sb–Sb | 3.375 | 2 | 0.0031 | 0.0062 | 0.0114 | 0.0168 | 0.0251 | 0.0333 | 33% |
| Sb–Sb | 3.405 | 1 | 0.0033 | 0.0067 | 0.0125 | 0.0184 | 0.0275 | 0.0365 | 31% |
| Tl–Sb | 3.130 | 2 | 0.0028 | 0.0059 | 0.0111 | 0.0165 | 0.0245 | 0.0327 | 82% |
| Tl–Sb | 3.132 | 1 | 0.0030 | 0.0064 | 0.0121 | 0.0180 | 0.0268 | 0.0357 | 76% |
| Tl–Sb | 3.164 | 1 | 0.0026 | 0.0056 | 0.0104 | 0.0155 | 0.0230 | 0.0306 | 59% |
| Tl–Sb | 3.198 | 2 | 0.0034 | 0.0082 | 0.0156 | 0.0232 | 0.0347 | 0.0462 | 73% |
| Tl–Sb | 3.271 | 1 | 0.0029 | 0.0066 | 0.0125 | 0.0185 | 0.0276 | 0.0367 | 52% |
| Tl–Sb | 3.294 | 2 | 0.0034 | 0.0085 | 0.0163 | 0.0242 | 0.0361 | 0.0481 | 47% |
| Tl–Sb | 3.412 | 2 | 0.0049 | 0.0152 | 0.0296 | 0.0442 | 0.0662 | 0.0881 | 43% |
| Tl–Sb | 3.421 | 2 | 0.0043 | 0.0127 | 0.0246 | 0.0367 | 0.0549 | 0.0732 | 36% |
| Tl–Sb | 3.424 | 2 | 0.0039 | 0.0109 | 0.0210 | 0.0312 | 0.0467 | 0.0622 | 36% |
| Tl–Sb | 3.507 | 1 | 0.0046 | 0.0141 | 0.0275 | 0.0410 | 0.0614 | 0.0818 | 31% |
| Tl–Sb | 3.577 | 2 | 0.0057 | 0.0197 | 0.0386 | 0.0577 | 0.0864 | 0.1151 | 23% |
| Tl–Sb | 3.701 | 2 | 0.0049 | 0.0155 | 0.0302 | 0.0450 | 0.0674 | 0.0898 | 17% |
| Tl–Sb | 4.004 | 1 | 0.0043 | 0.0128 | 0.0249 | 0.0371 | 0.0555 | 0.0739 | 28% |
| Bi–Sb | 2.978 | 2 | 0.0018 | 0.0026 | 0.0044 | 0.0063 | 0.0094 | 0.0124 | 75% |
| Bi–Sb | 2.980 | 2 | 0.0018 | 0.0026 | 0.0044 | 0.0064 | 0.0094 | 0.0124 | 75% |
| Bi–Sb | 2.980 | 2 | 0.0018 | 0.0027 | 0.0046 | 0.0066 | 0.0098 | 0.0130 | 79% |
| Bi–Sb | 2.983 | 1 | 0.0018 | 0.0026 | 0.0045 | 0.0065 | 0.0096 | 0.0127 | 75% |
| Bi–Sb | 2.984 | 1 | 0.0018 | 0.0026 | 0.0044 | 0.0063 | 0.0094 | 0.0124 | 75% |
| Bi–Sb | 3.011 | 2 | 0.0020 | 0.0031 | 0.0054 | 0.0079 | 0.0116 | 0.0154 | 78% |
| Bi–Sb | 3.022 | 1 | 0.0019 | 0.0030 | 0.0053 | 0.0077 | 0.0115 | 0.0152 | 74% |
| Bi–Sb | 3.040 | 1 | 0.0021 | 0.0036 | 0.0064 | 0.0094 | 0.0140 | 0.0186 | 77% |
| Bi–Sb | 3.053 | 1 | 0.0026 | 0.0053 | 0.0098 | 0.0145 | 0.0216 | 0.0287 | 87% |
| Bi–Sb | 3.379 | 1 | 0.0026 | 0.0053 | 0.0099 | 0.0146 | 0.0218 | 0.0290 | 41% |
| Bi–Sb | 3.398 | 2 | 0.0026 | 0.0055 | 0.0102 | 0.0150 | 0.0224 | 0.0298 | 39% |
| Bi–Sb | 3.411 | 1 | 0.0027 | 0.0055 | 0.0103 | 0.0152 | 0.0227 | 0.0302 | 39% |
| Bi–Sb | 3.422 | 2 | 0.0027 | 0.0057 | 0.0106 | 0.0157 | 0.0234 | 0.0312 | 37% |
| Bi–Sb | 3.740 | 1 | 0.0071 | 0.0262 | 0.0516 | 0.0773 | 0.1157 | 0.1543 | 17% |
| Tl–Tl | 3.229 | 2 | 0.0030 | 0.0079 | 0.0152 | 0.0226 | 0.0338 | 0.0450 | 74% |
| Tl–Tl | 3.272 | 2 | 0.0034 | 0.0096 | 0.0187 | 0.0279 | 0.0417 | 0.0555 | 76% |
| Tl–Tl | 3.279 | 1 | 0.0037 | 0.0112 | 0.0217 | 0.0325 | 0.0486 | 0.0647 | 66% |
| Tl–Tl | 3.300 | 1 | 0.0032 | 0.0088 | 0.0170 | 0.0253 | 0.0378 | 0.0504 | 64% |
| Tl–Tl | 3.341 | 2 | 0.0041 | 0.0132 | 0.0258 | 0.0386 | 0.0577 | 0.0769 | 65% |
| Tl–Tl | 3.358 | 1 | 0.0036 | 0.0110 | 0.0214 | 0.0319 | 0.0477 | 0.0636 | 55% |
| Tl–Tl | 3.382 | 1 | 0.0038 | 0.0117 | 0.0228 | 0.0340 | 0.0509 | 0.0679 | 57% |
| Tl–Tl | 3.428 | 2 | 0.0040 | 0.0124 | 0.0243 | 0.0362 | 0.0543 | 0.0723 | 49% |
| Tl–Tl | 3.479 | 2 | 0.0044 | 0.0143 | 0.0279 | 0.0417 | 0.0625 | 0.0832 | 48% |
| Tl–Tl | 3.525 | 2 | 0.0046 | 0.0149 | 0.0293 | 0.0438 | 0.0655 | 0.0873 | 45% |
| Tl–Bi | 3.117 | 1 | 0.0022 | 0.0046 | 0.0085 | 0.0126 | 0.0189 | 0.0251 | 81% |
| Tl–Bi | 3.216 | 2 | 0.0027 | 0.0067 | 0.0128 | 0.0190 | 0.0284 | 0.0378 | 79% |
| Tl–Bi | 3.227 | 2 | 0.0026 | 0.0064 | 0.0123 | 0.0183 | 0.0273 | 0.0363 | 76% |
| Tl–Bi | 3.243 | 2 | 0.0029 | 0.0076 | 0.0146 | 0.0217 | 0.0324 | 0.0432 | 83% |
| Tl–Bi | 3.263 | 1 | 0.0028 | 0.0071 | 0.0137 | 0.0204 | 0.0305 | 0.0406 | 65% |
| Tl–Bi | 3.263 | 2 | 0.0027 | 0.0068 | 0.0131 | 0.0195 | 0.0291 | 0.0387 | 82% |
| Tl–Bi | 3.277 | 1 | 0.0025 | 0.0060 | 0.0115 | 0.0171 | 0.0256 | 0.0340 | 61% |
| Tl–Bi | 3.277 | 2 | 0.0030 | 0.0077 | 0.0149 | 0.0221 | 0.0331 | 0.0441 | 76% |
| Tl–Bi | 3.296 | 2 | 0.0032 | 0.0089 | 0.0173 | 0.0258 | 0.0386 | 0.0514 | 77% |
| Tl–Bi | 3.308 | 1 | 0.0029 | 0.0074 | 0.0143 | 0.0212 | 0.0318 | 0.0423 | 61% |
| Tl–Bi | 3.332 | 2 | 0.0031 | 0.0083 | 0.0160 | 0.0238 | 0.0357 | 0.0475 | 61% |
| Tl–Bi | 3.360 | 1 | 0.0033 | 0.0093 | 0.0180 | 0.0268 | 0.0401 | 0.0534 | 65% |
| Tl–Bi | 3.417 | 2 | 0.0036 | 0.0107 | 0.0208 | 0.0310 | 0.0464 | 0.0618 | 56% |
| Tl–Bi | 3.430 | 2 | 0.0036 | 0.0111 | 0.0217 | 0.0324 | 0.0484 | 0.0645 | 51% |
| Tl–Bi | 3.437 | 1 | 0.0032 | 0.0090 | 0.0174 | 0.0259 | 0.0388 | 0.0517 | 46% |
| Tl–Bi | 3.449 | 2 | 0.0042 | 0.0137 | 0.0267 | 0.0400 | 0.0598 | 0.0797 | 57% |
| Tl–Bi | 3.454 | 1 | 0.0046 | 0.0158 | 0.0311 | 0.0464 | 0.0695 | 0.0927 | 53% |
| Tl–Bi | 3.473 | 2 | 0.0039 | 0.0122 | 0.0239 | 0.0357 | 0.0535 | 0.0712 | 52% |
| Tl–Bi | 3.526 | 2 | 0.0053 | 0.0187 | 0.0368 | 0.0551 | 0.0825 | 0.1100 | 36% |
| Tl–Bi | 3.528 | 2 | 0.0044 | 0.0144 | 0.0282 | 0.0421 | 0.0631 | 0.0841 | 47% |
| Tl–Bi | 3.553 | 2 | 0.0050 | 0.0175 | 0.0344 | 0.0514 | 0.0770 | 0.1026 | 32% |
| Tl–Bi | 3.586 | 2 | 0.0049 | 0.0171 | 0.0336 | 0.0503 | 0.0753 | 0.1004 | 25% |
| Tl–Bi | 3.619 | 2 | 0.0047 | 0.0158 | 0.0310 | 0.0463 | 0.0694 | 0.0925 | 38% |
| Tl–Bi | 3.638 | 1 | 0.0043 | 0.0140 | 0.0274 | 0.0409 | 0.0612 | 0.0816 | 29% |
| Tl–Bi | 3.668 | 1 | 0.0049 | 0.0167 | 0.0328 | 0.0490 | 0.0734 | 0.0978 | 23% |
| Tl–Bi | 3.813 | 1 | 0.0090 | 0.0371 | 0.0736 | 0.1102 | 0.1652 | 0.2202 | 2% |
| Bi–Bi | 3.184 | 2 | 0.0025 | 0.0056 | 0.0107 | 0.0158 | 0.0236 | 0.0314 | 77% |

Where a shell is narrow, a measurement sees its thermal σ² and the static variance of its lengths added together. By kind, and split at any gap of over 0.2 Å, these are:

| Pair | Contacts in the primitive cell | Mean length (Å) | Static variance (Å²) | Thermal σ² at 20 K (Å²) | At 300 K | Range of lengths (Å) | Range of σ² at 300 K |
| --- | --- | --- | --- | --- | --- | --- | --- |
| Sb–Sb from 2.90 Å | 51 | 2.917 | 0.0001 | 0.0020 | 0.0066 | 2.895 to 2.934 | 0.0061 to 0.0071 |
| Sb–Sb from 3.22 Å | 48 | 3.297 | 0.0013 | 0.0030 | 0.0154 | 3.223 to 3.405 | 0.0137 to 0.0184 |
| Tl–Sb from 3.13 Å | 20 | 3.369 | 0.0316 | 0.0040 | 0.0325 | 3.130 to 3.701 | 0.0155 to 0.0577 |
| Tl–Sb from 4.00 Å | 1 | 4.004 | 0.0000 | 0.0043 | 0.0371 | 4.004 to 4.004 | 0.0371 to 0.0371 |
| Bi–Sb from 2.98 Å | 13 | 2.998 | 0.0006 | 0.0019 | 0.0076 | 2.978 to 3.053 | 0.0063 to 0.0145 |
| Bi–Sb from 3.38 Å | 6 | 3.405 | 0.0002 | 0.0027 | 0.0152 | 3.379 to 3.422 | 0.0146 to 0.0157 |
| Bi–Sb from 3.74 Å | 1 | 3.740 | 0.0000 | 0.0071 | 0.0773 | 3.740 to 3.740 | 0.0773 to 0.0773 |
| Tl–Tl | 16 | 3.367 | 0.0095 | 0.0038 | 0.0341 | 3.229 to 3.525 | 0.0226 to 0.0438 |
| Tl–Bi | 42 | 3.410 | 0.0237 | 0.0038 | 0.0343 | 3.117 to 3.813 | 0.0126 to 0.1102 |
| Bi–Bi | 2 | 3.184 | 0.0000 | 0.0025 | 0.0158 | 3.184 to 3.184 | 0.0158 to 0.0158 |

### Pair distribution

Every pair within 13.5 Å adds a Gaussian of variance σ² at its distance. With ρᵢⱼ(r) the pairs of two elements per Å and per atom, each counted from both of its atoms, ρ the atoms per Å³ and w an element's weight, G(r) = Σ wᵢ·wⱼ·ρᵢⱼ(r)/(⟨w⟩²·r) − 4πr·ρ. Here ρ = 1/30.456. For X-rays w is taken as the atomic number, and for neutrons it is the natural element's scattering length in pymatgen's table. At 300 K, in 1/Å²:

| r (Å) | X-rays | neutrons |
| --- | --- | --- |
| 1.20 | −0.50 | −0.50 |
| 1.30 | −0.54 | −0.54 |
| 1.40 | −0.58 | −0.58 |
| 1.50 | −0.62 | −0.62 |
| 1.60 | −0.66 | −0.66 |
| 1.70 | −0.70 | −0.70 |
| 1.80 | −0.74 | −0.74 |
| 1.90 | −0.78 | −0.78 |
| 2.00 | −0.83 | −0.83 |
| 2.10 | −0.87 | −0.87 |
| 2.20 | −0.91 | −0.91 |
| 2.30 | −0.95 | −0.95 |
| 2.40 | −0.99 | −0.99 |
| 2.50 | −1.03 | −1.03 |
| 2.60 | −1.07 | −1.07 |
| 2.70 | −1.05 | −1.05 |
| 2.80 | −0.35 | −0.33 |
| 2.90 | 1.31 | 1.35 |
| 3.00 | 1.27 | 1.27 |
| 3.10 | 0.88 | 0.85 |
| 3.20 | 1.66 | 1.64 |
| 3.30 | 2.16 | 2.14 |
| 3.40 | 1.68 | 1.65 |
| 3.50 | 0.77 | 0.74 |
| 3.60 | 0.06 | 0.03 |
| 3.70 | −0.37 | −0.39 |
| 3.80 | −0.63 | −0.64 |
| 3.90 | −0.74 | −0.76 |
| 4.00 | −0.62 | −0.63 |
| 4.10 | −0.01 | −0.02 |
| 4.20 | 1.10 | 1.10 |
| 4.30 | 1.97 | 1.99 |
| 4.40 | 1.89 | 1.91 |
| 4.50 | 1.08 | 1.09 |
| 4.60 | 0.09 | 0.10 |
| 4.70 | −0.72 | −0.72 |
| 4.80 | −1.19 | −1.19 |
| 4.90 | −1.31 | −1.31 |
| 5.00 | −1.07 | −1.07 |
| 5.10 | −0.56 | −0.56 |
| 5.20 | −0.07 | −0.06 |
| 5.30 | 0.12 | 0.13 |
| 5.40 | 0.01 | 0.00 |
| 5.50 | −0.32 | −0.33 |
| 5.60 | −0.69 | −0.71 |
| 5.70 | −0.93 | −0.95 |
| 5.80 | −0.99 | −1.01 |
| 5.90 | −0.86 | −0.88 |
| 6.00 | −0.49 | −0.51 |
| 6.10 | 0.11 | 0.10 |
| 6.20 | 0.48 | 0.47 |
| 6.30 | 0.19 | 0.17 |
| 6.40 | −0.31 | −0.33 |
| 6.50 | −0.31 | −0.33 |
| 6.60 | 0.45 | 0.44 |
| 6.70 | 1.59 | 1.59 |
| 6.80 | 2.26 | 2.26 |
| 6.90 | 1.94 | 1.95 |
| 7.00 | 1.02 | 1.01 |
| 7.10 | 0.23 | 0.22 |
| 7.20 | 0.09 | 0.09 |
| 7.30 | 0.65 | 0.66 |
| 7.40 | 1.43 | 1.46 |
| 7.50 | 1.66 | 1.69 |
| 7.60 | 0.98 | 1.01 |
| 7.70 | −0.09 | −0.08 |
| 7.80 | −0.88 | −0.88 |
| 7.90 | −1.27 | −1.27 |
| 8.00 | −1.48 | −1.48 |

### Kinetic energies and isotopes

An atom's kinetic energy K is half of its share of every mode's energy, and its mean force constant is its mass times its mean square angular frequency. K exceeds the classical 3kT/2 by an amount that, when hot, goes as the force constant over the mass, so among one element's sites the stiffest draws the heavy isotopes most. Modes too soft to count elsewhere are given their classical energy here. For a nominal isotope one unit heavier than the element's mean mass m, whether or not it has one, ln β = (K/kT − 3/2)/(m + 1), to first order in the mass. For the first site below at 300 K that is (39.681/25.852 − 1.5)/(121.76 + 1) = 0.28×10⁻³. Between two phases at equilibrium the difference of their 1000 ln β is the vibrational part of the fractionation, per thousand. In the heaviest elements the nucleus's size matters more.

| Element | Atoms | Nearest neighbour (Å) | K at 20 K (meV) | K at 300 K | K at 600 K | Force constant (N/m) | 1000 ln β at 300 K | At 600 K |
| --- | --- | --- | --- | --- | --- | --- | --- | --- |
| Sb | 1 | 2.912 | 9.650 | 39.681 | 78.010 | 88 | 0.28 | 0.07 |
| Sb | 1 | 2.916 | 9.554 | 39.653 | 77.995 | 85 | 0.28 | 0.07 |
| Sb | 1 | 2.915 | 9.686 | 39.682 | 78.010 | 88 | 0.28 | 0.07 |
| Sb | 1 | 2.917 | 9.552 | 39.656 | 77.997 | 85 | 0.28 | 0.07 |
| Sb | 1 | 3.053 | 7.405 | 39.292 | 77.814 | 50 | 0.16 | 0.04 |
| Sb | 1 | 2.895 | 9.668 | 39.671 | 78.005 | 87 | 0.28 | 0.07 |
| Sb | 1 | 2.912 | 9.601 | 39.672 | 78.005 | 87 | 0.28 | 0.07 |
| Sb | 1 | 2.915 | 9.727 | 39.688 | 78.013 | 88 | 0.29 | 0.07 |
| Sb | 1 | 2.918 | 9.625 | 39.664 | 78.001 | 86 | 0.28 | 0.07 |
| Sb | 1 | 2.917 | 9.359 | 39.633 | 77.985 | 83 | 0.27 | 0.07 |
| Sb | 1 | 2.910 | 9.413 | 39.636 | 77.987 | 83 | 0.27 | 0.07 |
| Sb | 1 | 2.910 | 9.655 | 39.682 | 78.010 | 88 | 0.28 | 0.07 |
| Sb | 1 | 2.918 | 9.529 | 39.648 | 77.993 | 85 | 0.27 | 0.07 |
| Sb | 1 | 2.913 | 9.704 | 39.686 | 78.012 | 88 | 0.29 | 0.07 |
| Sb | 1 | 2.918 | 9.626 | 39.667 | 78.003 | 86 | 0.28 | 0.07 |
| Sb | 1 | 2.978 | 9.609 | 39.646 | 77.992 | 84 | 0.27 | 0.07 |
| Sb | 1 | 2.910 | 9.553 | 39.665 | 78.002 | 86 | 0.28 | 0.07 |
| Sb | 1 | 2.913 | 9.808 | 39.703 | 78.021 | 90 | 0.29 | 0.07 |
| Sb | 1 | 2.915 | 9.732 | 39.690 | 78.014 | 89 | 0.29 | 0.07 |
| Sb | 1 | 2.910 | 9.573 | 39.651 | 77.995 | 85 | 0.28 | 0.07 |
| Sb | 1 | 2.912 | 9.622 | 39.674 | 78.006 | 87 | 0.28 | 0.07 |
| Sb | 1 | 2.895 | 9.622 | 39.682 | 78.010 | 88 | 0.28 | 0.07 |
| Sb | 1 | 2.929 | 9.457 | 39.628 | 77.983 | 83 | 0.27 | 0.07 |
| Sb | 1 | 2.912 | 9.724 | 39.690 | 78.014 | 89 | 0.29 | 0.07 |
| Sb | 1 | 2.913 | 9.627 | 39.672 | 78.005 | 87 | 0.28 | 0.07 |
| Sb | 1 | 2.908 | 9.627 | 39.671 | 78.005 | 87 | 0.28 | 0.07 |
| Sb | 1 | 2.913 | 9.505 | 39.654 | 77.996 | 85 | 0.28 | 0.07 |
| Sb | 1 | 2.912 | 9.765 | 39.696 | 78.017 | 89 | 0.29 | 0.07 |
| Sb | 1 | 2.913 | 9.699 | 39.683 | 78.011 | 88 | 0.29 | 0.07 |
| Sb | 1 | 2.929 | 9.311 | 39.609 | 77.974 | 81 | 0.26 | 0.07 |
| Sb | 1 | 2.898 | 8.982 | 39.570 | 77.954 | 77 | 0.25 | 0.06 |
| Sb | 1 | 2.910 | 9.414 | 39.635 | 77.986 | 83 | 0.27 | 0.07 |
| Sb | 1 | 2.910 | 9.090 | 39.587 | 77.963 | 79 | 0.25 | 0.06 |
| Sb | 1 | 2.921 | 9.497 | 39.639 | 77.989 | 84 | 0.27 | 0.07 |
| Sb | 1 | 2.920 | 9.216 | 39.589 | 77.963 | 79 | 0.26 | 0.06 |
| Sb | 1 | 2.916 | 9.573 | 39.661 | 78.000 | 86 | 0.28 | 0.07 |
| Sb | 1 | 2.898 | 9.195 | 39.582 | 77.960 | 78 | 0.25 | 0.06 |
| Sb | 1 | 2.917 | 8.871 | 39.555 | 77.946 | 75 | 0.24 | 0.06 |
| Sb | 1 | 2.923 | 9.396 | 39.619 | 77.979 | 82 | 0.27 | 0.07 |
| Tl | 1 | 3.164 | 5.112 | 39.007 | 77.671 | 37 | 0.04 | 0.01 |
| Tl | 1 | 3.229 | 4.903 | 38.978 | 77.656 | 32 | 0.04 | 0.01 |
| Tl | 1 | 3.263 | 5.094 | 39.002 | 77.668 | 36 | 0.04 | 0.01 |
| Tl | 1 | 3.358 | 4.540 | 38.939 | 77.637 | 26 | 0.03 | 0.01 |
| Tl | 1 | 3.227 | 4.915 | 38.980 | 77.657 | 33 | 0.04 | 0.01 |
| Tl | 1 | 3.412 | 4.345 | 38.919 | 77.627 | 23 | 0.03 | 0.01 |
| Tl | 1 | 3.198 | 4.891 | 38.979 | 77.656 | 33 | 0.04 | 0.01 |
| Tl | 1 | 3.130 | 5.080 | 39.002 | 77.668 | 36 | 0.04 | 0.01 |
| Tl | 1 | 3.132 | 4.821 | 38.972 | 77.653 | 31 | 0.04 | 0.01 |
| Tl | 1 | 3.243 | 4.697 | 38.962 | 77.648 | 30 | 0.03 | 0.01 |
| Tl | 1 | 3.332 | 4.487 | 38.935 | 77.635 | 25 | 0.03 | 0.01 |
| Tl | 1 | 3.117 | 5.307 | 39.032 | 77.683 | 41 | 0.05 | 0.01 |
| Bi | 1 | 2.980 | 7.149 | 39.283 | 77.809 | 84 | 0.09 | 0.02 |
| Bi | 1 | 3.216 | 5.433 | 39.040 | 77.687 | 44 | 0.05 | 0.01 |
| Bi | 1 | 2.978 | 7.178 | 39.287 | 77.812 | 85 | 0.09 | 0.02 |
| Bi | 1 | 3.011 | 6.157 | 39.151 | 77.743 | 62 | 0.07 | 0.02 |
| Bi | 1 | 3.184 | 5.189 | 39.009 | 77.671 | 38 | 0.04 | 0.01 |
| Bi | 1 | 3.184 | 5.060 | 38.995 | 77.665 | 36 | 0.04 | 0.01 |
| Bi | 1 | 3.243 | 5.159 | 39.006 | 77.670 | 38 | 0.04 | 0.01 |
| Bi | 1 | 3.053 | 5.313 | 39.034 | 77.684 | 42 | 0.05 | 0.01 |
| Bi | 1 | 2.980 | 6.764 | 39.234 | 77.785 | 76 | 0.08 | 0.02 |

## Limits

As a test, six supercells were drawn from the harmonic phonons' own distribution of displacements, with zero-point motion. This is the rms force that the harmonic constants miss in them, as a share of the whole, at the first of 100, 300 and 600 K where it passes 40%. The test's supercell is smaller than the phonons', and has harmonic constants of its own. A large share need not shift an element's mean frequency much.

| T (K) | All atoms of ordering F2-184 | Sb | Tl | Bi |
| --- | --- | --- | --- | --- |
| 300 | 30% | 28% | 42% | 33% |
| 600 | 45% | 39% | 61% | 52% |

| T (K) | All atoms of ordering F2-48 | Sb | Tl | Bi |
| --- | --- | --- | --- | --- |
| 300 | 30% | 26% | 45% | 35% |
| 600 | 48% | 38% | 63% | 64% |

The motion is harmonic, so the peaks are symmetric. These values have no error bar of their own. For these phonons DFT's structure of ordering F2-48 was relaxed afresh in the learned potential, which changed it by −4.2% in volume and up to 0.33 Å in an atom's place. The phonons are those of the result, which can differ from the search's structure too. With the force constants interpolated between the supercell's own wave vectors, ordering F2-48 has imaginary modes down to 0.21i THz, which are left out of any sum that meets them. At q = (0, 4/9, 0) in the conventional cell's reciprocal axes, interpolation gives 0.21i THz, and a supercell that holds that wave vector gives 0.21i THz. So the potential has a weak instability there, and values that hang on the lowest modes are unsure. In ordering F2-184 45% of the rms force at 600 K isn't harmonic, so its values at that temperature and above are rough. For Tl in ordering F2-184 42% of the rms force isn't harmonic at 300 K, so that element's motion is rough from there. In ordering F2-48 48% of the rms force at 600 K isn't harmonic, so its values at that temperature and above are rough. For Tl in ordering F2-48 45% of the rms force isn't harmonic at 300 K, so that element's motion is rough from there. The Tl–Tl shell has no clear end, as the next distance after 3.868 Å is 4.029 Å.
